# The statistical mechanics of CeCr2AgO8

The nominal charges in CeCr2AgO8 are Ce +3, Cr +6, Ag +1 and O -2. This works out the orderings within each of its polymorphs, which polymorph is lowest at each temperature, and whether it would split into other compounds. These energies come from a learned interatomic potential, not from DFT, and are for static structures at zero pressure. Heights are in meV per atom above the lowest state that the search found. A structure is given by its space group, its conventional cell in Å and degrees, and one atom of each site, with its Wyckoff position and fractional coordinates. Wave vectors and meshes refer to the primitive cell that was calculated, which isn't always the one printed. An atom's neighbours are those within 1.2 times the distance of its nearest, with each distance scaled by the two atoms' covalent radii, and any within the sum of those radii.

## Exchanges

The energy in eV to exchange two atoms and relax, from the cheapest to the dearest exchange tried:
In S1, in a cell of 48 atoms: Cr with Ag, 3.11 to 3.60; Cr with Ce, 2.25 to 3.08; Ag with Ce, 0.64 to 0.81.
In S2, in a cell of 48 atoms: Cr with Ag, 2.62 to 4.67; Cr with Ce, 2.46 to 3.16; Ag with Ce, 0.15 to 0.20.
In S3, in a cell of 48 atoms: Cr with Ag, 2.76 to 5.87; Cr with Ce, 2.64 to 4.08; Ag with Ce, 1.24 to 1.57.
In S5, in a cell of 48 atoms: Cr with Ag, 3.26 to 4.52; Cr with Ce, 2.43 to 3.81; Ag with Ce, 0.07 to 0.39.
In S6, in a cell of 48 atoms: Cr with Ag, 2.54 to 5.63; Cr with Ce, 2.85 to 3.75; Ag with Ce, 1.39 to 1.59.
In S7, in a cell of 48 atoms: Cr with Ag, 2.15 to 6.36; Cr with Ce, 2.64 to 4.36; Ag with Ce, 0.48 to 0.85.

## Framework F1

Framework F1 was taken from state S2. In its cell of 48 atoms, Ag and Ce share sites, which gives 70 arrangements. With the shared sites taken as alike it has space group I41/a, and 16 symmetry operations map the cell on itself. Symmetry leaves 8 distinct ones, and all were relaxed.

At 300 K, kT = 0.02585 eV. For F1, the 8 largest terms g exp(−ΔE/kT), with ΔE in eV for the cell of 48 atoms above its lowest ordering, and g the number of arrangements that an ordering stands for:
4 × exp(−0.0000/0.02585) = 4
8 × exp(−0.1455/0.02585) = 0.02877
16 × exp(−0.2003/0.02585) = 0.006905
8 × exp(−0.1935/0.02585) = 0.004494
16 × exp(−0.2292/0.02585) = 0.002258
8 × exp(−0.2630/0.02585) = 0.0003055
8 × exp(−0.2900/0.02585) = 0.0001076
2 × exp(−0.2574/0.02585) = 9.473e-05
Z = 4.043, so F = −kT ln Z = -0.0361 eV for the cell, or -0.75 meV/atom. The mean ΔE is 0.0018 eV, so S = ln Z + ⟨ΔE⟩/kT = 1.397 + 0.068 = 1.465 k for the cell, against ln 70 = 4.248 k for a random arrangement.

At 900 K, kT = 0.07756 eV. For F1, the 8 largest terms g exp(−ΔE/kT), with ΔE in eV for the cell of 48 atoms above its lowest ordering, and g the number of arrangements that an ordering stands for:
4 × exp(−0.0000/0.07756) = 4
8 × exp(−0.1455/0.07756) = 1.226
16 × exp(−0.2003/0.07756) = 1.209
16 × exp(−0.2292/0.07756) = 0.833
8 × exp(−0.1935/0.07756) = 0.6601
8 × exp(−0.2630/0.07756) = 0.2694
8 × exp(−0.2900/0.07756) = 0.1903
2 × exp(−0.2574/0.07756) = 0.07236
Z = 8.46, so F = −kT ln Z = -0.1656 eV for the cell, or -3.45 meV/atom. The mean ΔE is 0.1045 eV, so S = ln Z + ⟨ΔE⟩/kT = 2.135 + 1.347 = 3.482 k for the cell, against ln 70 = 4.248 k for a random arrangement.

For F1 against temperature: the mean energy and the free energy of the arrangements (meV/atom above the lowest state, without vibrations), their entropy and heat capacity (k per atom), the lowest ordering's share, and the Warren–Cowley parameters of nearest shared sites (Ag-Ce), which are negative where unlike neighbours are commoner than by chance. Where the atoms' sizes differ much, that shell can miss the longer bonds, and since the parameters are normalised by the overall composition they can then pass their usual bounds. An ordering's symmetry copies count as arrangements here. A random arrangement's entropy is 0.089 k per atom.
100 K: E +1.0, F +0.8, S 0.029, C 0.000, lowest 100%, α 0.00
200 K: E +1.0, F +0.5, S 0.029, C 0.001, lowest 100%, α 0.00
300 K: E +1.1, F +0.3, S 0.031, C 0.009, lowest 99%, α 0.00
450 K: E +1.4, F -0.2, S 0.039, C 0.038, lowest 91%, α -0.01
600 K: E +2.0, F -0.8, S 0.053, C 0.054, lowest 76%, α -0.03
750 K: E +2.7, F -1.5, S 0.065, C 0.048, lowest 60%, α -0.05
900 K: E +3.2, F -2.4, S 0.073, C 0.037, lowest 47%, α -0.07
1050 K: E +3.6, F -3.4, S 0.077, C 0.027, lowest 38%, α -0.08
1200 K: E +3.9, F -4.4, S 0.081, C 0.020, lowest 32%, α -0.09
1500 K: E +4.3, F -6.5, S 0.084, C 0.011, lowest 24%, α -0.11
1800 K: E +4.5, F -8.7, S 0.086, C 0.007, lowest 19%, α -0.12

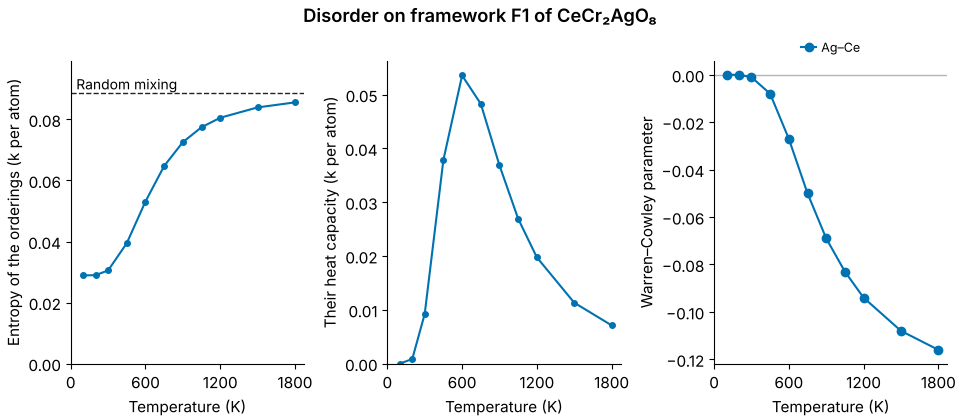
The orderings of framework F1 in equilibrium, without vibrations. Their entropy is 0.031 k per atom at 300 K and 0.073 at 900 K, against 0.089 for random mixing. A negative Warren–Cowley parameter means that unlike neighbours are commoner than by chance.

The lowest ordering of F1:
P-1; a 6.881, b 6.968, c 7.225, α 89.4, β 89.4, γ 62.6
Ce 2i 0.001 0.250 0.867
Cr 2i 0.498 0.753 0.881
Cr 2i 0.002 0.750 0.630
Ag 2i 0.498 0.251 0.618
O 2i 0.132 0.270 0.553
O 2i 0.257 0.654 0.570
O 2i 0.513 0.890 0.706
O 2i 0.899 0.007 0.687
O 2i 0.361 0.229 0.942
O 2i 0.988 0.610 0.819
O 2i 0.228 0.865 0.944
O 2i 0.608 0.495 0.821
Ce has 8 O at 2.46–2.49 Å; Cr has 4 O at 1.62–1.70 Å; Ag has 8 O at 2.46–2.62 Å.
Volume 12.81 Å³/atom. Energy +1.0 meV/atom.

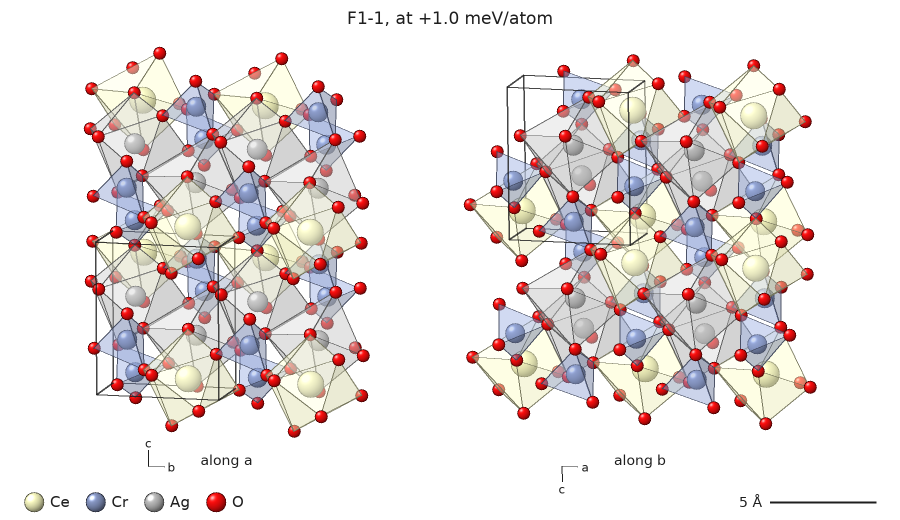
F1-1, at +1.0 meV/atom, seen along a (left) and along b (right), with its conventional cell outlined. Polyhedra are drawn round Ce, Cr and Ag.

The special quasirandom structure of F1, relaxed:
P-1; a 7.275, b 9.901, c 10.061, α 72.5, β 68.9, γ 69.3
Ce 2i 0.068 0.939 0.185
Ce 2i 0.687 0.801 0.564
Cr 2i 0.433 0.062 0.809
Cr 2i 0.690 0.308 0.066
Cr 2i 0.813 0.182 0.441
Cr 2i 0.942 0.568 0.312
Ag 2i 0.442 0.561 0.307
Ag 2i 0.185 0.322 0.062
O 2i 0.220 0.816 0.390
O 2i 0.360 0.040 0.139
O 2i 0.407 0.230 0.811
O 2i 0.786 0.979 0.080
O 2i 0.280 0.715 0.099
O 2i 0.088 0.258 0.667
O 2i 0.965 0.563 0.147
O 2i 0.607 0.293 0.395
O 2i 0.161 0.988 0.578
O 2i 0.027 0.226 0.340
O 2i 0.900 0.203 0.117
O 2i 0.483 0.257 0.179
O 2i 0.849 0.546 0.643
O 2i 0.264 0.479 0.582
O 2i 0.468 0.042 0.640
O 2i 0.658 0.477 0.069
Ce has 8 O at 2.40–2.53 Å; Cr has 4 O at 1.60–1.73 Å; Ag has 8 O at 2.44–2.69 Å.
Volume 12.91 Å³/atom. Energy +6.5 meV/atom.

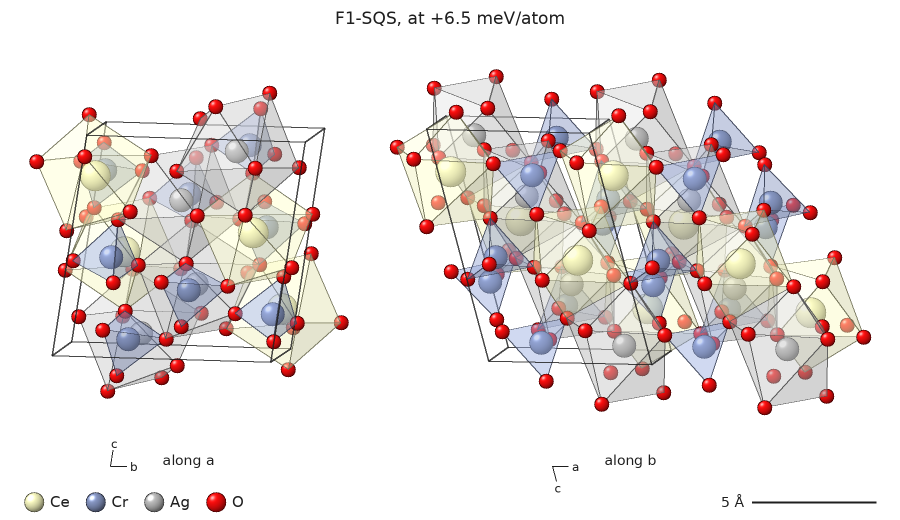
F1-SQS, at +6.5 meV/atom, seen along a (left) and along b (right), with its conventional cell outlined. Polyhedra are drawn round Ce, Cr and Ag.

## Framework F2

Framework F2 was taken from state S5. In its cell of 48 atoms, Ag and Ce share sites, which gives 70 arrangements. With the shared sites taken as alike it has space group P21/c, and 8 symmetry operations map the cell on itself. Symmetry leaves 13 distinct ones, and all were relaxed.

At 300 K, kT = 0.02585 eV. For F2, the 10 largest terms g exp(−ΔE/kT), with ΔE in eV for the cell of 48 atoms above its lowest ordering, and g the number of arrangements that an ordering stands for:
4 × exp(−0.0000/0.02585) = 4
4 × exp(−0.0697/0.02585) = 0.2694
4 × exp(−0.0889/0.02585) = 0.1282
4 × exp(−0.0908/0.02585) = 0.1195
2 × exp(−0.1109/0.02585) = 0.02744
8 × exp(−0.1505/0.02585) = 0.02372
8 × exp(−0.2271/0.02585) = 0.001225
8 × exp(−0.2765/0.02585) = 0.000181
8 × exp(−0.2854/0.02585) = 0.0001286
8 × exp(−0.3420/0.02585) = 1.435e-05
The other 3 orderings add 2.1e-05.
Z = 4.57, so F = −kT ln Z = -0.0393 eV for the cell, or -0.82 meV/atom. The mean ΔE is 0.0105 eV, so S = ln Z + ⟨ΔE⟩/kT = 1.519 + 0.407 = 1.926 k for the cell, against ln 70 = 4.248 k for a random arrangement.

At 900 K, kT = 0.07756 eV. For F2, the 10 largest terms g exp(−ΔE/kT), with ΔE in eV for the cell of 48 atoms above its lowest ordering, and g the number of arrangements that an ordering stands for:
4 × exp(−0.0000/0.07756) = 4
4 × exp(−0.0697/0.07756) = 1.627
4 × exp(−0.0889/0.07756) = 1.271
4 × exp(−0.0908/0.07756) = 1.241
8 × exp(−0.1505/0.07756) = 1.149
2 × exp(−0.1109/0.07756) = 0.4788
8 × exp(−0.2271/0.07756) = 0.428
8 × exp(−0.2765/0.07756) = 0.2263
8 × exp(−0.2854/0.07756) = 0.2019
8 × exp(−0.3420/0.07756) = 0.09721
The other 3 orderings add 0.1251.
Z = 10.85, so F = −kT ln Z = -0.1849 eV for the cell, or -3.85 meV/atom. The mean ΔE is 0.0791 eV, so S = ln Z + ⟨ΔE⟩/kT = 2.384 + 1.020 = 3.404 k for the cell, against ln 70 = 4.248 k for a random arrangement.

For F2 against temperature: the mean energy and the free energy of the arrangements (meV/atom above the lowest state, without vibrations), their entropy and heat capacity (k per atom), the lowest ordering's share, and the Warren–Cowley parameters of nearest shared sites (Ag-Ce), which are negative where unlike neighbours are commoner than by chance. Where the atoms' sizes differ much, that shell can miss the longer bonds, and since the parameters are normalised by the overall composition they can then pass their usual bounds. An ordering's symmetry copies count as arrangements here. A random arrangement's entropy is 0.089 k per atom.
100 K: E +1.9, F +1.6, S 0.029, C 0.001, lowest 100%, α -0.33
200 K: E +1.9, F +1.3, S 0.032, C 0.013, lowest 97%, α -0.32
300 K: E +2.1, F +1.0, S 0.040, C 0.026, lowest 88%, α -0.29
450 K: E +2.4, F +0.4, S 0.052, C 0.030, lowest 69%, α -0.23
600 K: E +2.8, F -0.3, S 0.060, C 0.029, lowest 55%, α -0.18
750 K: E +3.2, F -1.1, S 0.066, C 0.026, lowest 44%, α -0.16
900 K: E +3.5, F -2.0, S 0.071, C 0.024, lowest 37%, α -0.14
1050 K: E +3.8, F -2.9, S 0.074, C 0.021, lowest 31%, α -0.14
1200 K: E +4.0, F -3.9, S 0.077, C 0.018, lowest 27%, α -0.13
1500 K: E +4.4, F -6.0, S 0.080, C 0.014, lowest 22%, α -0.13
1800 K: E +4.8, F -8.1, S 0.083, C 0.010, lowest 19%, α -0.13

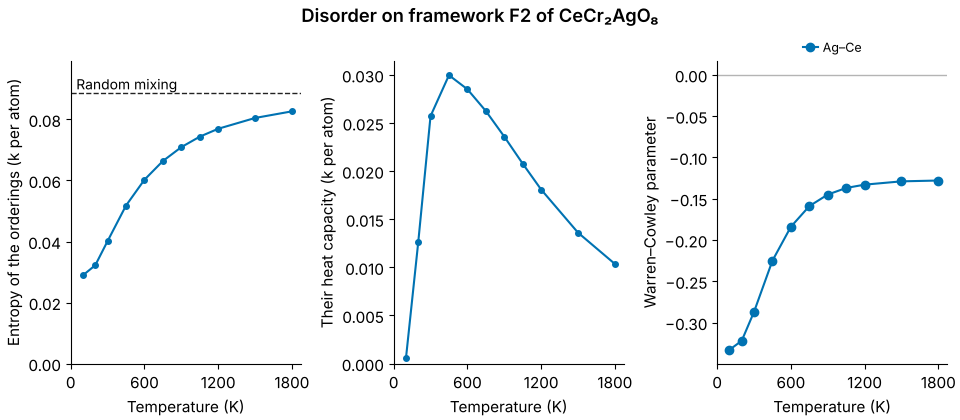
The orderings of framework F2 in equilibrium, without vibrations. Their entropy is 0.040 k per atom at 300 K and 0.071 at 900 K, against 0.089 for random mixing. A negative Warren–Cowley parameter means that unlike neighbours are commoner than by chance.

The lowest ordering of F2:
P-1; a 8.354, b 9.761, c 9.805, α 94.1, β 113.7, γ 113.8
Ce 2i 0.781 0.418 0.257
Ce 2i 0.264 0.998 0.658
Cr 2i 0.786 0.667 0.499
Cr 2i 0.193 0.808 0.983
Cr 2i 0.704 0.754 0.087
Cr 2i 0.296 0.768 0.423
Ag 2i 0.232 0.093 0.224
Ag 2i 0.732 0.508 0.840
O 2i 0.218 0.898 0.390
O 2i 0.766 0.613 0.113
O 2i 0.889 0.931 0.185
O 2i 0.124 0.593 0.307
O 2i 0.556 0.741 0.160
O 2i 0.495 0.813 0.404
O 2i 0.230 0.831 0.826
O 2i 0.725 0.655 0.636
O 2i 0.888 0.854 0.493
O 2i 0.162 0.630 0.980
O 2i 0.956 0.610 0.523
O 2i 0.993 0.815 0.961
O 2i 0.602 0.547 0.331
O 2i 0.384 0.938 0.144
O 2i 0.583 0.736 0.899
O 2i 0.351 0.776 0.609
Ce has 9 O at 2.42–2.62 Å; Cr has 4 O at 1.61–1.70 Å; Ag has 7 or 8 O at 2.40–2.91 Å (uncounted ones from 2.92).
Volume 13.40 Å³/atom. Energy +1.9 meV/atom.

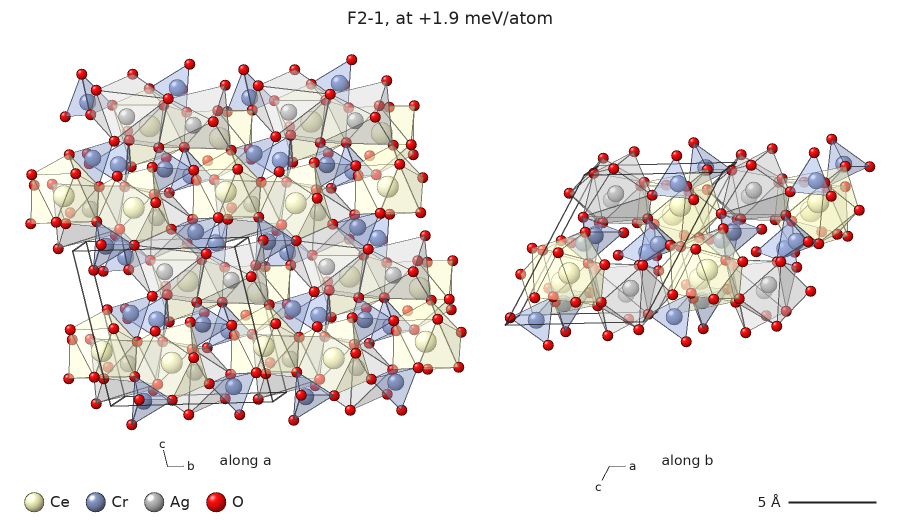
F2-1, at +1.9 meV/atom, seen along a (left) and along b (right), with its conventional cell outlined. Polyhedra are drawn round Ce, Cr and Ag.

The special quasirandom structure of F2, relaxed:
P1; a 8.358, b 9.693, c 9.874, α 94.5, β 114.3, γ 114.5
Ce 0.771 0.743 0.908
Ce 0.738 0.342 0.008
Ce 0.761 0.234 0.406
Ce 0.238 0.253 0.087
Cr 0.197 0.483 0.319
Cr 0.787 0.996 0.165
Cr 0.302 0.927 0.261
Cr 0.710 0.577 0.248
Cr 0.192 0.997 0.822
Cr 0.793 0.495 0.667
Cr 0.306 0.434 0.759
Cr 0.703 0.082 0.754
Ag 0.230 0.750 0.587
Ag 0.261 0.156 0.509
Ag 0.719 0.831 0.502
Ag 0.266 0.667 0.997
O 0.785 0.604 0.112
O 0.231 0.911 0.393
O 0.118 0.800 0.089
O 0.890 0.693 0.419
O 0.505 0.911 0.318
O 0.514 0.597 0.206
O 0.701 0.125 0.132
O 0.274 0.350 0.339
O 0.129 0.483 0.136
O 0.873 0.021 0.352
O 0.983 0.421 0.325
O 0.965 0.025 0.120
O 0.368 0.656 0.444
O 0.611 0.814 0.057
O 0.385 0.115 0.249
O 0.626 0.382 0.232
O 0.769 0.117 0.620
O 0.231 0.398 0.889
O 0.126 0.312 0.584
O 0.893 0.203 0.931
O 0.516 0.423 0.812
O 0.531 0.130 0.739
O 0.742 0.644 0.657
O 0.252 0.858 0.835
O 0.092 0.998 0.642
O 0.878 0.500 0.854
O 0.030 0.976 0.888
O 0.957 0.507 0.611
O 0.386 0.179 0.941
O 0.598 0.323 0.549
O 0.382 0.620 0.762
O 0.627 0.896 0.753
Ce has 9 or 10 O at 2.43–2.93 Å (uncounted ones from 2.94); Cr has 4 O at 1.61–1.70 Å; Ag has 7 or 8 O at 2.40–2.87 Å (uncounted ones from 2.93).
Volume 13.19 Å³/atom. Energy +6.6 meV/atom.

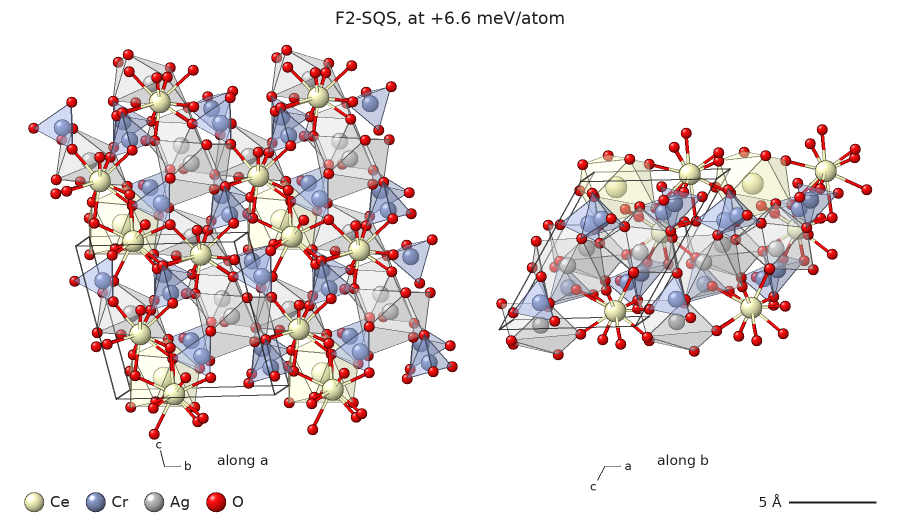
F2-SQS, at +6.6 meV/atom, seen along a (left) and along b (right), with its conventional cell outlined. Polyhedra are drawn round Ce, Cr and Ag where four to nine neighbours enclose it.

## Framework F3

Framework F3 was taken from state S7. In its cell of 48 atoms, Ag and Ce share sites, which gives 70 arrangements. With the shared sites taken as alike it has space group I41/amd, and 16 symmetry operations map the cell on itself. Symmetry leaves 13 distinct ones, and all were relaxed.

At 300 K, kT = 0.02585 eV. For F3, the 10 largest terms g exp(−ΔE/kT), with ΔE in eV for the cell of 48 atoms above its lowest ordering, and g the number of arrangements that an ordering stands for:
2 × exp(−0.0000/0.02585) = 2
4 × exp(−0.3976/0.02585) = 8.359e-07
8 × exp(−0.4325/0.02585) = 4.343e-07
2 × exp(−0.4298/0.02585) = 1.205e-07
2 × exp(−0.4337/0.02585) = 1.034e-07
8 × exp(−0.5828/0.02585) = 1.295e-09
8 × exp(−0.6438/0.02585) = 1.225e-10
8 × exp(−0.7108/0.02585) = 9.172e-12
8 × exp(−0.7453/0.02585) = 2.409e-12
8 × exp(−0.7630/0.02585) = 1.219e-12
The other 3 orderings add 1.554e-14.
Z = 2, so F = −kT ln Z = -0.0179 eV for the cell, or -0.37 meV/atom. The mean ΔE is 0.0000 eV, so S = ln Z + ⟨ΔE⟩/kT = 0.693 + 0.000 = 0.693 k for the cell, against ln 70 = 4.248 k for a random arrangement.

At 900 K, kT = 0.07756 eV. For F3, the 10 largest terms g exp(−ΔE/kT), with ΔE in eV for the cell of 48 atoms above its lowest ordering, and g the number of arrangements that an ordering stands for:
2 × exp(−0.0000/0.07756) = 2
8 × exp(−0.4325/0.07756) = 0.03029
4 × exp(−0.3976/0.07756) = 0.02374
2 × exp(−0.4298/0.07756) = 0.00784
2 × exp(−0.4337/0.07756) = 0.007452
8 × exp(−0.5828/0.07756) = 0.00436
8 × exp(−0.6438/0.07756) = 0.001987
8 × exp(−0.7108/0.07756) = 0.0008373
8 × exp(−0.7453/0.07756) = 0.0005362
8 × exp(−0.7630/0.07756) = 0.0004273
The other 3 orderings add 8.741e-05.
Z = 2.078, so F = −kT ln Z = -0.0567 eV for the cell, or -1.18 meV/atom. The mean ΔE is 0.0165 eV, so S = ln Z + ⟨ΔE⟩/kT = 0.731 + 0.213 = 0.944 k for the cell, against ln 70 = 4.248 k for a random arrangement.

For F3 against temperature: the mean energy and the free energy of the arrangements (meV/atom above the lowest state, without vibrations), their entropy and heat capacity (k per atom), the lowest ordering's share, and the Warren–Cowley parameters of nearest shared sites (Ag-Ce), which are negative where unlike neighbours are commoner than by chance. Where the atoms' sizes differ much, that shell can miss the longer bonds, and since the parameters are normalised by the overall composition they can then pass their usual bounds. An ordering's symmetry copies count as arrangements here. A random arrangement's entropy is 0.089 k per atom.
100 K: E +2.1, F +2.0, S 0.014, C 0.000, lowest 100%, α 0.50
200 K: E +2.1, F +1.9, S 0.014, C 0.000, lowest 100%, α 0.50
300 K: E +2.1, F +1.7, S 0.014, C 0.000, lowest 100%, α 0.50
450 K: E +2.1, F +1.6, S 0.014, C 0.000, lowest 100%, α 0.50
600 K: E +2.1, F +1.4, S 0.015, C 0.003, lowest 100%, α 0.50
750 K: E +2.2, F +1.2, S 0.016, C 0.012, lowest 99%, α 0.49
900 K: E +2.5, F +0.9, S 0.020, C 0.025, lowest 96%, α 0.48
1050 K: E +2.9, F +0.7, S 0.025, C 0.041, lowest 92%, α 0.45
1200 K: E +3.5, F +0.3, S 0.031, C 0.055, lowest 86%, α 0.41
1500 K: E +5.1, F -0.7, S 0.045, C 0.067, lowest 70%, α 0.32
1800 K: E +6.8, F -2.0, S 0.057, C 0.062, lowest 56%, α 0.22

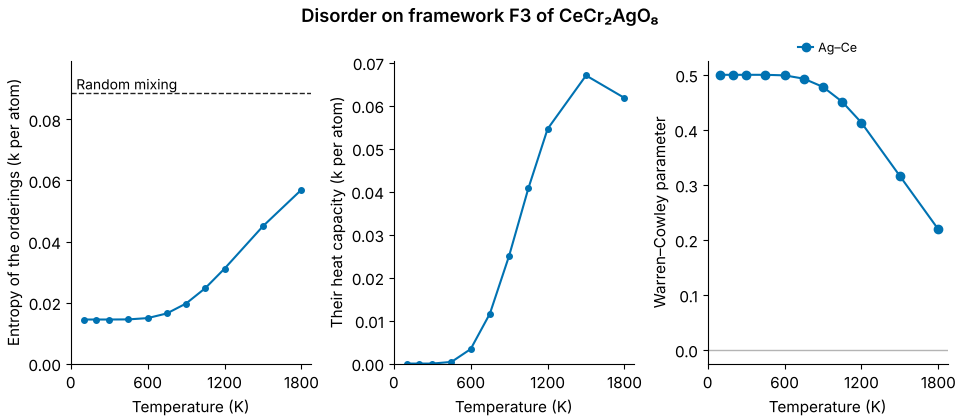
The orderings of framework F3 in equilibrium, without vibrations. Their entropy is 0.014 k per atom at 300 K and 0.020 at 900 K, against 0.089 for random mixing. A negative Warren–Cowley parameter means that unlike neighbours are commoner than by chance.

The lowest ordering of F3:
P-1; a 5.925, b 5.962, c 9.812, α 84.5, β 88.0, γ 72.1
Ce 2i 0.198 0.690 0.057
Cr 2i 0.582 0.055 0.192
Cr 2i 0.980 0.436 0.303
Ag 2i 0.345 0.780 0.445
O 2i 0.108 0.175 0.372
O 2i 0.630 0.082 0.348
O 2i 0.414 0.888 0.162
O 2i 0.730 0.548 0.380
O 2i 0.950 0.441 0.128
O 2i 0.487 0.339 0.096
O 2i 0.855 0.976 0.097
O 2i 0.155 0.609 0.302
Ce has 8 O at 2.27–2.43 Å; Cr has 4 O at 1.60–1.79 Å; Ag has 5 O at 2.29–2.61 Å.
Volume 13.68 Å³/atom. Energy +2.1 meV/atom.

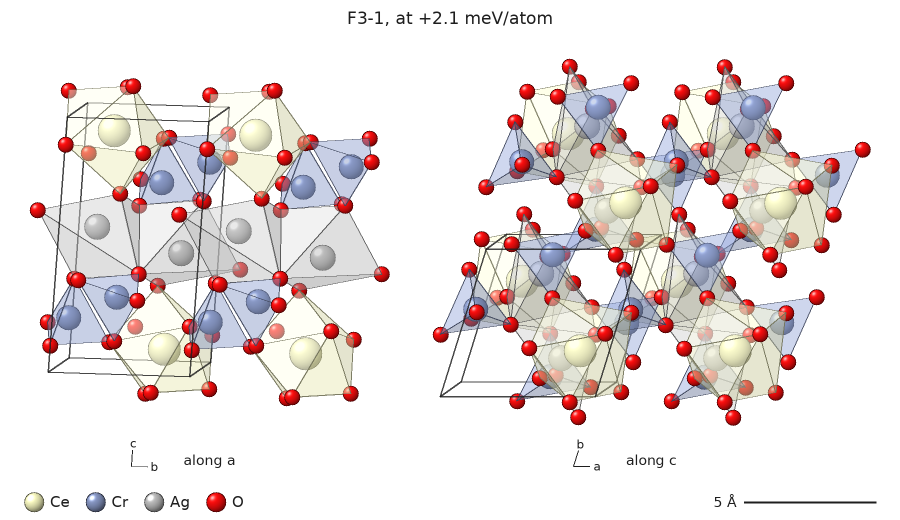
F3-1, at +2.1 meV/atom, seen along a (left) and along c (right), with its conventional cell outlined. Polyhedra are drawn round Ce, Cr and Ag.

The special quasirandom structure of F3, relaxed:
P1; a 7.283, b 9.755, c 11.016, α 69.5, β 70.9, γ 89.9
Ce 0.276 0.454 0.945
Ce 0.467 0.778 0.563
Ce 0.782 0.974 0.935
Ce 0.715 0.526 0.068
Cr 0.843 0.414 0.811
Cr 0.902 0.844 0.693
Cr 0.592 0.653 0.314
Cr 0.660 0.088 0.183
Cr 0.345 0.904 0.808
Cr 0.402 0.345 0.691
Cr 0.093 0.151 0.318
Cr 0.160 0.596 0.179
Ag 0.034 0.724 0.430
Ag 0.214 0.032 0.073
Ag 0.972 0.288 0.551
Ag 0.534 0.216 0.438
O 0.255 0.314 0.618
O 0.921 0.518 0.650
O 0.340 0.728 0.820
O 0.121 0.803 0.623
O 0.816 0.754 0.866
O 0.979 0.455 0.894
O 0.125 0.943 0.880
O 0.404 0.522 0.689
O 0.525 0.050 0.101
O 0.679 0.748 0.141
O 0.082 0.976 0.341
O 0.380 0.551 0.099
O 0.578 0.983 0.348
O 0.244 0.191 0.387
O 0.376 0.691 0.393
O 0.173 0.770 0.152
O 0.753 0.804 0.622
O 0.428 0.994 0.640
O 0.835 0.240 0.828
O 0.620 0.312 0.618
O 0.318 0.249 0.860
O 0.493 0.943 0.880
O 0.624 0.454 0.895
O 0.909 0.017 0.680
O 0.020 0.551 0.099
O 0.178 0.252 0.144
O 0.588 0.482 0.322
O 0.875 0.048 0.102
O 0.079 0.503 0.343
O 0.728 0.690 0.395
O 0.875 0.191 0.388
O 0.670 0.263 0.165
Ce has 8 O at 2.27–2.56 Å; Cr has 4 O at 1.60–1.73 Å; Ag has 5 or 8 O at 2.28–2.81 Å (uncounted ones from 2.75).
Volume 14.31 Å³/atom. Energy +18.0 meV/atom.

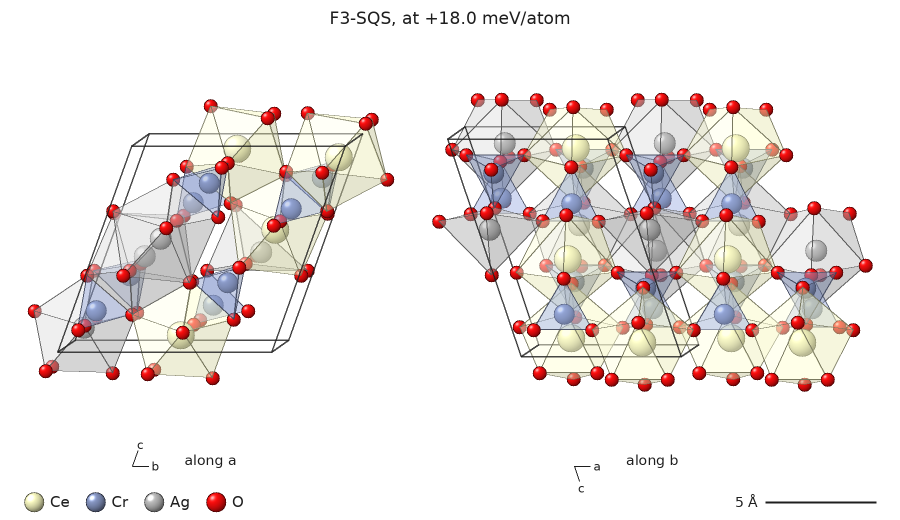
F3-SQS, at +18.0 meV/atom, seen along a (left) and along b (right), with its conventional cell outlined. Polyhedra are drawn round Ce, Cr and Ag.

## Competing phases

109 phases of these elements were relaxed in the same potential. They are known or predicted structures, some with an element swapped. The lowest mixture of them with the composition CeCr2AgO8, by shares of the atoms, with formation energies in eV per atom:
0.2500 of CeO2 (Fm-3m), -3.7781
0.2292 of Cr2Ag2O7 (P-1), -1.1972
0.5000 of Cr3AgO8 (C2/m), -1.5436
0.0208 of O2 (P-1), -0.0016
The mixture's formation energy is -1.9907 and that of the lowest state of CeCr2AgO8 is -1.9592 eV per atom, so the crystal lies 31.5 meV/atom above the mixture at 0 K, without zero-point energy. At 0 K in this potential, CeCr2AgO8 is unstable against decomposition into CeO2, Cr2Ag2O7, Cr3AgO8 and O2. A competing phase that the list lacks would raise that height.

Other phases, with the space group that each started in, its formation energy in eV per atom and its height in meV per atom above that mixture's plane:
O2 (C2/m) 0.000, +2
Cr8O21 (P-1) -1.621, +26
CrO2 (P42/mnm) -1.961, +28
CrO2 (Pnnm) -1.961, +28
CrO2 (P-421m) -1.961, +28
CrAg2O4 (Pnma) -1.000, +29
Cr5O12 (Pbcn) -1.726, +30
CrAg2O4 (Fd-3m) -0.998, +31
CrO3 (Ama2) -1.461, +32
CrO3 (C2/c) -1.456, +37
Cr2O5 (Pmmn) -1.669, +37
Cr3O8 (Pnnm) -1.572, +56
Cr2O5 (Cmcm) -1.646, +60
Cr7O13 (P-1) -2.028, +62
Cr6O11 (P-1) -2.039, +67
Cr3O8 (C2/m) -1.558, +70
Cr5O9 (P-1) -2.057, +75
CrO3 (P-1) -1.416, +76
Cr2AgO6 (P-1) -1.311, +84
Cr4O7 (P-1) -2.086, +84
Cr2O5 (P-1) -1.615, +91
CrAgO2 (R-3m) -1.550, +95
CrAgO2 (C2/m) -1.550, +95
CrAgO2 (P63/mmc) -1.550, +96
Cr3O5 (C2/c) -2.140, +98
Cr6O11 (P63/mmc) -2.004, +102
CrAgO4 (P21/c) -0.992, +106
Cr2O3 (R-3c) -2.282, +106
Cr3O8 (C2/m) -1.516, +112
CrAgO4 (Cmcm) -0.981, +117
CrO2 (Pnma) -1.865, +124
Cr2O3 (Pbcn) -2.237, +150
Cr2O3 (Ia-3) -2.227, +160
Ce17O32 (P-1) -3.764, +168
Cr2O3 (R-3) -2.212, +176
Cr2AgO4 (Fd-3m) -1.607, +186
CrAg3O4 (C2/c) -0.789, +187
Ce7O13 (R3) -3.764, +203
Ce13O24 (P1) -3.768, +214
Ce11O20 (P-1) -3.768, +254
Ce5O9 (P-1) -3.769, +279
AgO (P21/c) 0.001, +308
Ce5O9 (I-4) -3.739, +309
AgO (I41/a) 0.003, +310
Ce9O16 (P-1) -3.765, +316
AgO (C2/c) 0.040, +347
AgO (Cccm) 0.040, +347
Ag2O (Pn-3m) -0.055, +354
Ag2O (Cmce) -0.055, +354
Ag3O4 (P21/c) 0.097, +361
Ag4O3 (I41/amd) 0.021, +372
Ag2O (Ibam) -0.036, +373
Ag2O3 (Fdd2) 0.132, +379
Ag4O3 (P4/mmm) 0.041, +391
Ag3O (P-31m) -0.055, +405
Ce7O12 (R-3) -3.751, +424
Ce16O27 (P1) -3.749, +468
Ag2O (P-3m1) 0.062, +471
Cr3O4 (I41/amd) -2.083, +475
Ag (Fm-3m) 0.000, +613
Ag (P63/mmc) 0.001, +614
Ag (P63/mmc) 0.004, +617
Ce2O3 (P-3m1) -3.729, +804
Ce2O3 (Ia-3) -3.726, +807
Ce2O3 (C2/m) -3.721, +813
CeO (Fm-3m) -3.120, +2547
Ce4O3 (Pm-3m) -2.660, +3815
Cr (Im-3m) 0.000, +5966
Cr (Pm-3n) 0.131, +6097
Cr (Cmcm) 0.366, +6332
Ce (C2/m) 0.000, +11331
Ce (Fm-3m) 0.000, +11331
Ce (P63/mmc) 0.003, +11334

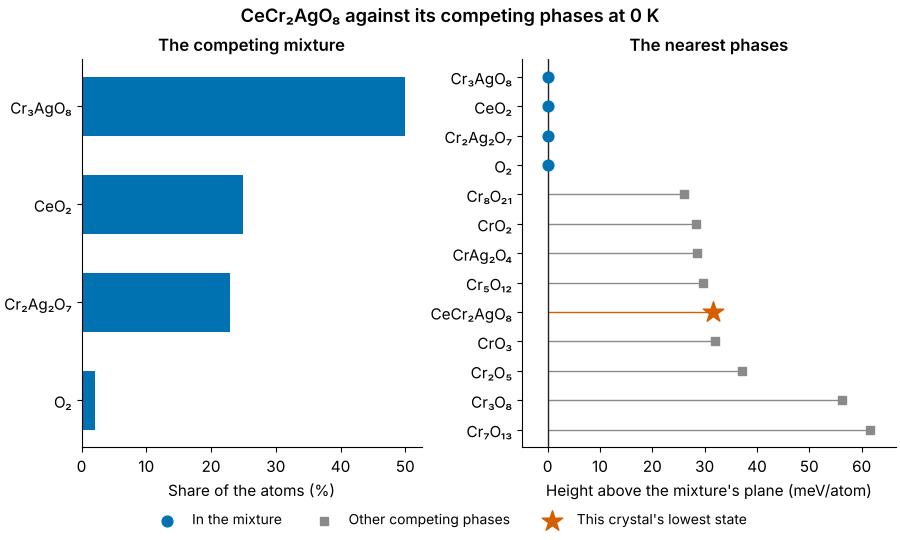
At 0 K the lowest state of CeCr2AgO8 lies 31.5 meV/atom above the lowest mixture of the competing phases that were tried, which by shares of the atoms is 50% Cr3AgO8, 25% CeO2, 23% Cr2Ag2O7 and 2.1% O2. On the right, the lowest form of each nearby phase is set against a plane through the mixture's energies.

## The polymorphs against temperature

A polymorph is one ordered structure, or one framework with all its orderings, and states of nearly the same structure count as one. Its free energy is its static energy, with the free energy of its own orderings if it has any, plus harmonic vibrations, which for a framework are interpolated between those of up to three orderings. The symmetry copies of a framework's lowest ordering don't count as entropy in it. Polymorphs don't mix: at each temperature the crystal takes the one of lowest free energy. The harmonic estimate flatters floppy frameworks, above all when hot, and knows nothing of melting. Orderings are worked out for only a few frameworks at most, so any other polymorph has no entropy of mixing, and its free energy is an upper bound.

The polymorphs in order of free energy at 300 K, with the space group (at a tolerance of its own, so it can differ from the other tables') and the volume in Å³/atom of the lowest state, and the energy in meV per atom above the products: static, and then the free energy at 100, 300, 600 and 900 K:
S12, P-1, 13.68: +33.6; +32.0, +31.7, +43.6, +77.0 (orderings of one framework, which takes in F3)
S6, P-1, 13.10: +33.6; +32.7, +32.5, +45.1, +79.4
F2, P-1, 13.40: +33.4; +34.0, +33.5, +44.0, +75.5 (orderings of one framework)
S1, P-1, 13.47: +31.5; +32.7, +33.5, +47.8, +84.0
F1, P-1, 12.81: +32.5; +33.2, +34.4, +48.0, +81.7 (orderings of one framework)
S3, P-1, 13.02: +32.5; +32.6, +34.5, +50.2, +87.6
S44, P-1, 13.80: +36.7; +36.6, +34.5, +44.4, +76.0 (its lowest state is S39)
S64, P-1, 13.54: +39.9; +39.4, +37.2, +46.8, +78.2
S46, C2/m, 13.52: +37.6; +36.5, +37.5, +49.2, +82.6
S51, P-1, 13.65: +38.5; +37.2, +37.7, +50.8, +85.4
S92, P1, 13.66: +43.9; +42.2, +42.2, +54.5, +88.4
S74, P21, 13.22: +42.0; +42.5, +43.0, +56.8, +92.3
S88, P21212, 14.38: +43.3; +43.8, +43.3, +55.5, +89.6
S105, P1, 14.24: +45.5; +45.1, +43.5, +53.9, +86.1
S137, P1, 14.24: +48.3; +47.4, +45.1, +54.5, +85.7 (soft modes, so its free energy is rough)

Would CeCr2AgO8 split into other compounds? At each temperature in K, its lowest polymorph, that polymorph's free energy in meV per atom above the products', so that it splits where this is positive, and the reaction:
0 (static): S1, +31.5; 4 CeCr2AgO8 → 4 CeO2 + Cr2Ag2O7 + 2 Cr3AgO8 + O (as solid O2)
100: S12, +32.0; 8 CeCr2AgO8 → 8 CeO2 + 2 Cr2Ag2O7 + 4 Cr3AgO8 + O2 (gas)
200: S12, +32.0; 8 CeCr2AgO8 → 8 CeO2 + 2 Cr2Ag2O7 + 4 Cr3AgO8 + O2 (gas)
300: S12, +31.7; 8 CeCr2AgO8 → 8 CeO2 + 2 Cr2Ag2O7 + 4 Cr3AgO8 + O2 (gas)
450: S12, +31.1; 8 CeCr2AgO8 → 8 CeO2 + 2 Cr2Ag2O7 + 4 Cr3AgO8 + O2 (gas)
600: S12, +43.6; 4 CeCr2AgO8 → 4 CeO2 + 2 Cr2O3 + 4 CrAgO2 + 5 O2 (gas)
750: F2, +59.9; 4 CeCr2AgO8 → 4 CeO2 + 2 Cr2O3 + 4 CrAgO2 + 5 O2 (gas)
900: F2, +75.5; 4 CeCr2AgO8 → 4 CeO2 + 2 Cr2O3 + 4 CrAgO2 + 5 O2 (gas)

In this potential, at 100, 200, 300 and 450 K CeCr2AgO8 is unstable, and would split into CeO2, Cr2Ag2O7, Cr3AgO8 and O2 gas; at 600, 750 and 900 K it is unstable, and would split into CeO2, Cr2O3, CrAgO2 and O2 gas. The products are the lowest mixture of the competing phases at each temperature, as ordered harmonic solids or ideal gases at 1 bar. There are no liquids, so a temperature at which a gas appears is rough. They form no solid solutions, which flatters a hot crystal. Nothing here says how fast it would split. Cr2Ag2O7 had over 1% of imaginary modes in a small supercell, which were counted as real, so the products' free energy is rough.

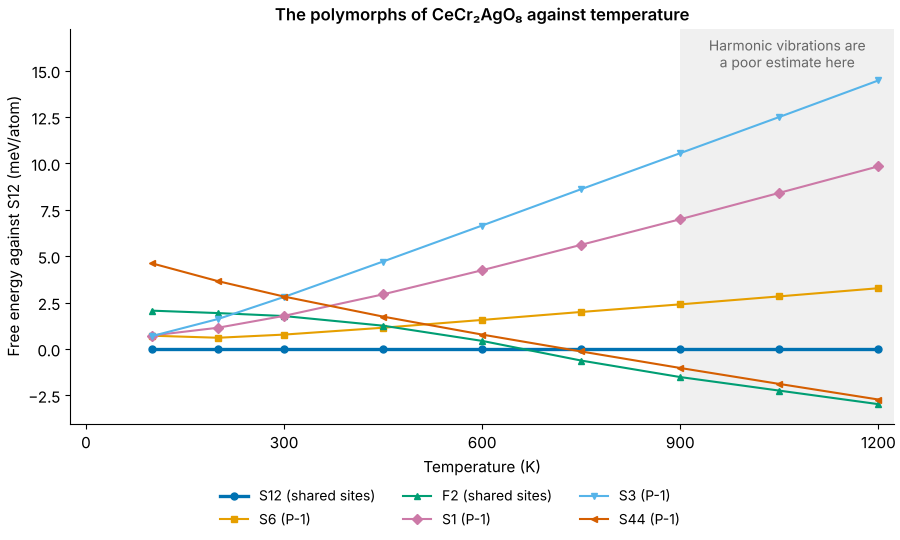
The free energies of the 6 polymorphs that come nearest to the lowest at some temperature up to 900 K, each with harmonic vibrations and any orderings of its own. The lowest is S12 from 100 to 600 K and F2 from 750 to 900 K. The next is S6 at 300 K, 0.8 meV/atom higher, and S44 at 900 K, 0.5 meV/atom higher.

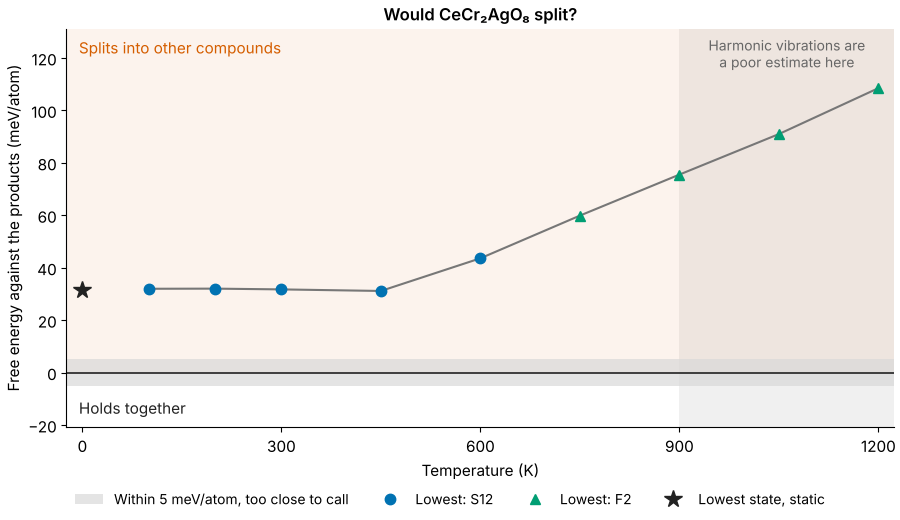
The free energy of the lowest polymorph against the lowest products at each temperature, in the learned potential with harmonic vibrations on both sides. It lies at +31.7 meV/atom at 300 K and +75.5 at 900 K. The products are CeO2, Cr2Ag2O7, Cr3AgO8 and O2 gas at 300 K, and CeO2, Cr2O3, CrAgO2 and O2 gas at 900 K. By 1200 K they are Ag, CeO2, Cr2O3 and O2 gas. They form no solid solutions, and nothing is allowed to melt.
